# Thermal expansion and heat capacity: CaTi2V4O15, polymorph S12

The nominal charges in CaTi2V4O15 are Ca +2, Ti +4, V +5 and O -2.

The phonons here are calculated in the learned interatomic potential that was used for the structure search.

A harmonic crystal doesn't expand. A real one does because its frequencies change with strain, so that straining it can lower the phonons' free energy at the cost of some elastic energy. Two routes are taken. The first expands to first order about the static structure, which gives every direction. The second finds the least of the free energy over several volumes, which also gives the bulk modulus against temperature, but it keeps the static shape of the cell at each volume. Neither includes the change of frequency that the phonons' own amplitudes bring.

## Polymorph S12

The structure (C2, 22 atoms) was taken from DFT and relaxed again in the learned potential, since phonons need a structure at rest in the forces that are used. Its volume went from 14.188 to 14.278 Å³ per atom, a change of 0.6%, and the furthest that an atom moved within the cell was 0.035 Å. The conventional cell is then a = 15.132, b = 5.355 and c = 9.078 Å, with α = 90.0°, β = 121.3° and γ = 90.0°.

The force constants come from moving each of the 22 atoms of the primitive cell by ±0.02 Å along three axes, in a supercell of 2486 atoms. On a mesh of 12×8×8 wave vectors, which avoids Γ, the frequencies reach 31.87 THz and average 11.95 THz. As interpolated, the lowest is imaginary, at 0.24i THz, and the 0.01% of the modes that are imaginary or under 0.1 THz are left out of every sum.

The softest interpolated modes were calculated again in supercells that hold their wave vectors, which are given in the conventional cell's reciprocal axes.

| q | Atoms in the supercell | Lowest mode as interpolated (THz) | Calculated directly (THz) |
| --- | --- | --- | --- |
| (2/11, 0, 1/11) | 242 | 0.71i | 0.63 |
| (−1/4, 0, 0) | 176 | 0.59i | 0.54 |

The mesh's modes are spread as follows, per atom of the crystal. Each mode is divided among the elements by their shares of its kinetic energy.

| Frequency (THz) | All | O | Ca | Ti | V |
| --- | --- | --- | --- | --- | --- |
| 0.00 to 1.06 | 0.0067 | 0.0028 | 0.0004 | 0.0012 | 0.0023 |
| 1.06 to 2.13 | 0.0618 | 0.0278 | 0.0039 | 0.0107 | 0.0194 |
| 2.13 to 3.19 | 0.1974 | 0.1194 | 0.0094 | 0.0241 | 0.0446 |
| 3.19 to 4.25 | 0.2167 | 0.1180 | 0.0147 | 0.0294 | 0.0546 |
| 4.25 to 5.31 | 0.2060 | 0.1217 | 0.0215 | 0.0291 | 0.0336 |
| 5.31 to 6.38 | 0.1815 | 0.1120 | 0.0274 | 0.0179 | 0.0243 |
| 6.38 to 7.44 | 0.2285 | 0.1479 | 0.0289 | 0.0198 | 0.0318 |
| 7.44 to 8.50 | 0.2227 | 0.1529 | 0.0167 | 0.0205 | 0.0326 |
| 8.50 to 9.56 | 0.1665 | 0.1195 | 0.0061 | 0.0156 | 0.0253 |
| 9.56 to 10.63 | 0.2176 | 0.1739 | 0.0030 | 0.0152 | 0.0255 |
| 10.63 to 11.69 | 0.1892 | 0.1523 | 0.0015 | 0.0167 | 0.0186 |
| 11.69 to 12.75 | 0.1961 | 0.1605 | 0.0014 | 0.0151 | 0.0191 |
| 12.75 to 13.81 | 0.0894 | 0.0612 | 0.0003 | 0.0177 | 0.0101 |
| 13.81 to 14.88 | 0.0289 | 0.0119 | 0.0001 | 0.0132 | 0.0037 |
| 14.88 to 15.94 | 0.0181 | 0.0056 | 0.0001 | 0.0104 | 0.0020 |
| 15.94 to 17.00 | 0.0733 | 0.0343 | 0.0002 | 0.0021 | 0.0367 |
| 17.00 to 18.06 | 0.0176 | 0.0074 | 0.0001 | 0.0014 | 0.0087 |
| 18.06 to 19.13 | 0.0455 | 0.0354 | 0.0000 | 0.0007 | 0.0094 |
| 19.13 to 20.19 | 0.0142 | 0.0102 | 0.0000 | 0.0001 | 0.0039 |
| 20.19 to 21.25 | 0.0601 | 0.0406 | 0.0000 | 0.0021 | 0.0174 |
| 21.25 to 22.31 | 0.0569 | 0.0352 | 0.0000 | 0.0017 | 0.0199 |
| 22.31 to 23.38 | 0.0758 | 0.0470 | 0.0001 | 0.0024 | 0.0263 |
| 23.38 to 24.44 | 0.0348 | 0.0229 | 0.0000 | 0.0008 | 0.0110 |
| 24.44 to 25.50 | 0.0418 | 0.0282 | 0.0000 | 0.0010 | 0.0126 |
| 25.50 to 26.57 | 0.0349 | 0.0280 | 0.0001 | 0.0002 | 0.0067 |
| 26.57 to 27.63 | 0.0457 | 0.0390 | 0.0001 | 0.0004 | 0.0062 |
| 27.63 to 28.69 | 0.0763 | 0.0713 | 0.0000 | 0.0010 | 0.0040 |
| 28.69 to 29.75 | 0.1024 | 0.0831 | 0.0000 | 0.0007 | 0.0185 |
| 29.75 to 30.82 | 0.0483 | 0.0380 | 0.0001 | 0.0004 | 0.0099 |
| 30.82 to 31.88 | 0.0451 | 0.0373 | 0.0000 | 0.0012 | 0.0066 |

### Heat capacity and entropy

With x = hν/kT, a mode adds k·x²eˣ/(eˣ − 1)² to the heat capacity, k[x/(eˣ − 1) − ln(1 − e⁻ˣ)] to the entropy, and hν/2 + kT ln(1 − e⁻ˣ) to the free energy. These are averaged over the mesh, and given per atom. The mean square frequency is 211.61 THz², which corresponds to a Debye temperature of (h/k)·√(5⟨ν²⟩/3) = 901 K.

| T (K) | Free energy (meV) | Energy (meV) | Entropy (k) | Cv (k) | Cv (J/(g K)) |
| --- | --- | --- | --- | --- | --- |
| 0 | 74.12 | 74.12 | 0.0000 | 0.0000 | 0.0000 |
| 30 | 74.09 | 74.20 | 0.0437 | 0.1212 | 0.0383 |
| 40 | 74.03 | 74.35 | 0.0927 | 0.2279 | 0.0719 |
| 50 | 73.92 | 74.60 | 0.1562 | 0.3463 | 0.1093 |
| 75 | 73.38 | 75.67 | 0.3550 | 0.6561 | 0.2071 |
| 100 | 72.37 | 77.41 | 0.5848 | 0.9503 | 0.2999 |
| 125 | 70.85 | 79.74 | 0.8252 | 1.2070 | 0.3810 |
| 150 | 68.82 | 82.58 | 1.0650 | 1.4236 | 0.4493 |
| 200 | 63.23 | 89.48 | 1.5234 | 1.7606 | 0.5557 |
| 250 | 55.74 | 97.63 | 1.9442 | 2.0083 | 0.6339 |
| 300 | 46.53 | 106.70 | 2.3277 | 2.1961 | 0.6931 |
| 350 | 35.73 | 116.49 | 2.6775 | 2.3406 | 0.7387 |
| 400 | 23.50 | 126.83 | 2.9977 | 2.4529 | 0.7742 |
| 450 | 9.94 | 137.59 | 3.2919 | 2.5411 | 0.8020 |
| 500 | −4.84 | 148.70 | 3.5634 | 2.6109 | 0.8240 |
| 600 | −37.69 | 171.66 | 4.0490 | 2.7121 | 0.8560 |
| 700 | −74.44 | 195.34 | 4.4725 | 2.7797 | 0.8773 |
| 800 | −114.63 | 219.51 | 4.8469 | 2.8266 | 0.8921 |
| 900 | −157.87 | 244.02 | 5.1819 | 2.8603 | 0.9028 |
| 1000 | −203.85 | 268.78 | 5.4846 | 2.8852 | 0.9106 |

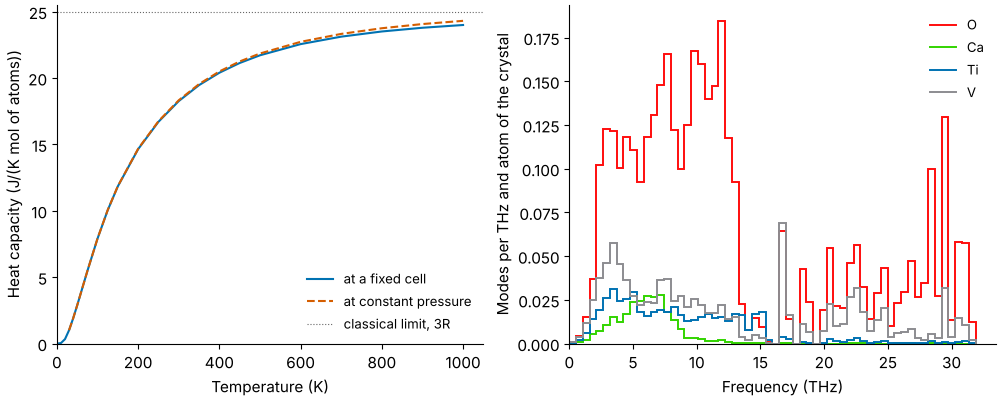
The lattice's heat capacity in S12 (left), and the density of the phonons from which it comes, divided among the elements by their shares of each mode's kinetic energy (right).

### Stiffness

The cell was strained by ±0.6% in each of the six Voigt directions, with shears as engineering strains, and its atoms were relaxed each time. x, y and z are the Cartesian axes in which the conventional cell's unit vectors are a = (1.000, 0.000, 0.000), b = (0.000, 1.000, 0.000), c = (−0.520, 0.000, 0.854). Stresses are in GPa, and positive in tension.

| Strain | xx | yy | zz | yz | xz | xy | Energy (meV/atom) | Largest shift (Å) |
| --- | --- | --- | --- | --- | --- | --- | --- | --- |
| +xx | 1.043 | 0.256 | 0.206 | 0.000 | −0.110 | 0.000 | 0.281 | 0.013 |
| −xx | −1.075 | −0.270 | −0.217 | 0.000 | 0.121 | 0.000 | 0.286 | 0.012 |
| +yy | 0.259 | 0.635 | 0.132 | 0.000 | −0.067 | 0.000 | 0.170 | 0.021 |
| −yy | −0.267 | −0.634 | −0.138 | 0.000 | 0.068 | 0.000 | 0.172 | 0.021 |
| +zz | 0.207 | 0.135 | 0.381 | 0.000 | −0.062 | 0.000 | 0.105 | 0.021 |
| −zz | −0.216 | −0.135 | −0.400 | 0.000 | 0.060 | 0.000 | 0.109 | 0.020 |
| +yz | −0.001 | −0.001 | −0.002 | 0.186 | 0.001 | −0.037 | 0.053 | 0.013 |
| −yz | −0.001 | −0.001 | −0.002 | −0.186 | 0.001 | 0.037 | 0.053 | 0.013 |
| +xz | −0.116 | −0.068 | −0.063 | 0.000 | 0.162 | 0.000 | 0.046 | 0.014 |
| −xz | 0.114 | 0.067 | 0.061 | 0.000 | −0.162 | 0.000 | 0.046 | 0.014 |
| +xy | 0.001 | 0.000 | −0.001 | −0.037 | 0.000 | 0.178 | 0.050 | 0.011 |
| −xy | 0.001 | 0.000 | −0.001 | 0.037 | 0.000 | −0.178 | 0.050 | 0.011 |

Each column of the stiffness is the difference between two such stresses over 0.012. So C₁₁ = (1.043 − (−1.075))/0.012 = 176.5 GPa. Making the matrix symmetric and giving it the relaxed structure's symmetry changes no entry by more than 0.1 GPa.

| C (GPa) | xx | yy | zz | yz | xz | xy |
| --- | --- | --- | --- | --- | --- | --- |
| xx | 176.5 | 43.9 | 35.2 | 0.0 | −19.2 | 0.0 |
| yy | 43.9 | 105.8 | 22.5 | 0.0 | −11.2 | 0.0 |
| zz | 35.2 | 22.5 | 65.1 | 0.0 | −10.2 | 0.0 |
| yz | 0.0 | 0.0 | 0.0 | 31.1 | 0.0 | −6.2 |
| xz | −19.2 | −11.2 | −10.2 | 0.0 | 27.0 | 0.0 |
| xy | 0.0 | 0.0 | 0.0 | −6.2 | 0.0 | 29.6 |

Its least eigenvalue is 23.4 GPa, so it resists every strain. Its inverse is the compliance S, and one over the sum of S's upper left nine entries is the static bulk modulus under even pressure, 44.8 GPa.

### Grüneisen parameters

The force constants were calculated again in each of the twelve strained cells. A mode with eigenvector e and angular frequency ω then has γᵢ = −⟨e|∂D/∂εᵢ|e⟩/(2ω²) = −∂ln ω/∂εᵢ, where D is the dynamical matrix, and its volume parameter is the mean of γ along x, y and z. The optical modes at Γ are these. Each tensor is given the relaxed structure's symmetry, since a supercell can have less. Modes within 0.005 THz share their mean. No separate long-range electric term is added to the phonons, so the splitting of longitudinal from transverse optical modes is missing at Γ and rough near it.

| Mode | THz | Mostly | γ xx | γ yy | γ zz | γ volume |
| --- | --- | --- | --- | --- | --- | --- |
| 4 | 2.49 | O 49% | −1.94 | −0.25 | 0.37 | −0.61 |
| 5 | 2.64 | O 83% | −4.32 | −4.62 | 0.58 | −2.79 |
| 6 | 2.93 | O 74% | −4.18 | −0.44 | −1.50 | −2.04 |
| 7 | 3.10 | O 66% | −1.43 | 0.77 | 0.43 | −0.08 |
| 8 | 3.36 | O 49% | −0.06 | 0.24 | 0.62 | 0.26 |
| 9 | 3.47 | Ti 65% | 10.73 | 2.26 | 2.93 | 5.31 |
| 10 | 3.74 | O 61% | 1.83 | 0.00 | 2.12 | 1.32 |
| 11 | 3.87 | O 71% | −0.06 | 1.74 | 0.94 | 0.87 |
| 12 | 4.06 | O 86% | 0.32 | 0.38 | 0.19 | 0.30 |
| 13 | 4.48 | O 84% | 0.27 | 0.60 | 0.71 | 0.53 |
| 14 | 4.59 | O 75% | 0.56 | −1.99 | 3.98 | 0.85 |
| 15 | 4.63 | O 31% | 1.43 | 1.43 | 0.71 | 1.19 |
| 16 | 5.36 | O 66% | 0.72 | 0.14 | 1.29 | 0.72 |
| 17 | 5.44 | O 55% | 0.18 | 0.35 | 0.43 | 0.32 |
| 18 | 5.73 | Ca 43% | 3.30 | 2.11 | 1.80 | 2.40 |
| 19 | 5.93 | O 60% | 0.06 | −0.18 | −0.12 | −0.08 |
| 20 | 5.99 | O 59% | −1.30 | 0.40 | 0.47 | −0.14 |
| 21 | 6.35 | O 70% | 0.99 | −0.17 | 0.43 | 0.42 |
| 22 | 6.70 | O 68% | 0.94 | 2.11 | 1.20 | 1.42 |
| 23 | 6.86 | O 76% | 0.09 | 0.47 | −0.17 | 0.13 |
| 24 | 7.07 | O 49% | 0.87 | 1.31 | 1.71 | 1.30 |
| 25 | 7.51 | O 62% | 0.63 | 1.36 | 0.52 | 0.84 |
| 26 | 7.56 | O 64% | 0.99 | 1.12 | 0.43 | 0.85 |
| 27 | 7.70 | O 61% | 1.58 | 1.51 | 0.57 | 1.22 |
| 28 | 8.11 | O 88% | −0.15 | 0.79 | −0.13 | 0.17 |
| 29 | 8.30 | O 70% | 0.04 | 0.41 | 0.65 | 0.36 |
| 30 | 8.72 | O 69% | 1.25 | −0.13 | 1.07 | 0.73 |
| 31 | 9.04 | O 58% | 1.09 | 0.50 | 0.31 | 0.63 |
| 32 | 9.53 | O 78% | 0.13 | −0.39 | −0.16 | −0.14 |
| 33 | 9.63 | O 93% | −0.21 | −0.14 | 0.23 | −0.04 |
| 34 | 10.02 | O 71% | −0.29 | 0.20 | 0.49 | 0.13 |
| 35 | 10.04 | O 72% | 1.15 | 1.30 | 0.61 | 1.02 |
| 36 | 10.31 | O 83% | 0.91 | 1.01 | 0.66 | 0.86 |
| 37 | 10.62 | O 82% | 0.60 | 1.43 | 0.54 | 0.86 |
| 38 | 10.63 | O 91% | 0.25 | 0.64 | 0.35 | 0.41 |
| 39 | 10.73 | O 77% | 0.93 | 0.91 | 0.28 | 0.71 |
| 40 | 11.01 | O 84% | 0.63 | 0.29 | 0.41 | 0.44 |
| 41 | 11.07 | O 78% | 0.62 | 0.66 | 0.45 | 0.58 |
| 42 | 11.53 | O 82% | 1.06 | 0.57 | 0.63 | 0.76 |
| 43 | 12.14 | O 83% | 1.23 | 0.69 | 0.78 | 0.90 |
| 44 | 12.20 | O 85% | 0.69 | 1.20 | 0.49 | 0.80 |
| 45 | 12.32 | O 64% | 0.04 | 0.11 | 0.14 | 0.10 |
| 46 | 12.47 | O 90% | 0.59 | 0.64 | 0.39 | 0.54 |
| 47 | 12.84 | O 80% | 0.17 | 0.00 | 0.43 | 0.20 |
| 48 | 13.09 | O 75% | 0.29 | 0.27 | 0.45 | 0.34 |
| 49 | 13.71 | Ti 67% | 1.26 | 0.74 | 0.73 | 0.91 |
| 50 | 16.63 | V 48% | 1.17 | 0.85 | 0.47 | 0.83 |
| 51 | 16.98 | V 52% | 1.26 | 0.67 | 0.43 | 0.79 |
| 52 | 18.32 | O 77% | 1.98 | 1.18 | 0.85 | 1.34 |
| 53 | 20.70 | O 68% | 1.27 | 1.44 | 0.41 | 1.04 |
| 54 | 21.23 | O 65% | 1.10 | 1.01 | 0.29 | 0.80 |
| 55 | 21.85 | O 63% | 0.95 | 0.44 | −0.06 | 0.44 |
| 56 | 22.09 | O 59% | 1.13 | 0.71 | 0.63 | 0.82 |
| 57 | 22.27 | O 58% | 1.16 | 0.61 | 0.52 | 0.76 |
| 58 | 22.41 | O 68% | 0.80 | 0.33 | 0.01 | 0.38 |
| 59 | 24.95 | O 66% | 0.73 | 0.25 | 0.18 | 0.39 |
| 60 | 25.93 | O 83% | 0.53 | 0.41 | −0.01 | 0.31 |
| 61 | 27.51 | O 89% | 0.55 | 0.31 | −0.18 | 0.23 |
| 62 | 28.07 | O 93% | 0.76 | 0.24 | 0.24 | 0.41 |
| 63 | 29.34 | O 82% | 0.21 | 0.14 | 0.25 | 0.20 |
| 64 | 29.37 | O 78% | 0.09 | 0.05 | 0.23 | 0.12 |
| 65 | 29.59 | O 90% | 0.35 | 0.35 | 0.20 | 0.30 |
| 66 | 31.05 | O 83% | 0.56 | 0.28 | 0.23 | 0.36 |

Over the whole mesh, with the branches numbered by frequency at each wave vector:

| Branch | Range (THz) | Mean γ | Its standard deviation | Heat capacity at 300 K (k) | Mostly |
| --- | --- | --- | --- | --- | --- |
| 1 | 0.24i to 2.31 | −0.57 | 1.69 | 0.988 | O 46% |
| 2 | 0.29 to 2.53 | −0.71 | 0.98 | 0.991 | O 51% |
| 3 | 0.54 to 2.77 | −1.65 | 1.25 | 0.988 | O 61% |
| 4 | 2.29 to 2.93 | −1.55 | 0.86 | 0.985 | O 62% |
| 5 | 2.43 to 3.18 | −0.90 | 0.97 | 0.983 | O 60% |
| 6 | 2.77 to 3.43 | 0.03 | 1.02 | 0.979 | O 56% |
| 7 | 2.90 to 3.63 | 0.30 | 0.65 | 0.977 | O 53% |
| 8 | 3.21 to 3.81 | 0.46 | 0.43 | 0.974 | O 56% |
| 9 | 3.39 to 3.93 | 0.87 | 0.64 | 0.971 | O 54% |
| 10 | 3.55 to 4.29 | 0.94 | 0.54 | 0.967 | O 54% |
| 11 | 3.87 to 4.66 | 0.87 | 0.57 | 0.963 | O 57% |
| 12 | 4.09 to 4.83 | 0.89 | 0.52 | 0.958 | O 61% |
| 13 | 4.31 to 4.98 | 0.61 | 0.27 | 0.954 | O 61% |
| 14 | 4.50 to 5.17 | 0.60 | 0.31 | 0.950 | O 59% |
| 15 | 4.74 to 5.45 | 0.72 | 0.36 | 0.946 | O 57% |
| 16 | 5.14 to 5.67 | 0.62 | 0.32 | 0.940 | O 62% |
| 17 | 5.24 to 5.93 | 0.68 | 0.47 | 0.934 | O 56% |
| 18 | 5.64 to 6.27 | 0.52 | 0.36 | 0.927 | O 64% |
| 19 | 5.93 to 6.42 | 0.67 | 0.38 | 0.921 | O 66% |
| 20 | 6.20 to 6.68 | 0.63 | 0.27 | 0.916 | O 66% |
| 21 | 6.37 to 6.95 | 0.58 | 0.31 | 0.910 | O 68% |
| 22 | 6.61 to 7.12 | 0.73 | 0.32 | 0.904 | O 62% |
| 23 | 6.90 to 7.37 | 0.65 | 0.29 | 0.899 | O 62% |
| 24 | 7.03 to 7.55 | 0.64 | 0.28 | 0.893 | O 64% |
| 25 | 7.18 to 7.72 | 0.60 | 0.32 | 0.888 | O 67% |
| 26 | 7.28 to 7.82 | 0.57 | 0.28 | 0.883 | O 70% |
| 27 | 7.53 to 8.18 | 0.42 | 0.23 | 0.878 | O 73% |
| 28 | 7.70 to 8.40 | 0.57 | 0.21 | 0.870 | O 67% |
| 29 | 7.91 to 8.77 | 0.55 | 0.24 | 0.863 | O 65% |
| 30 | 8.28 to 8.90 | 0.43 | 0.21 | 0.856 | O 67% |
| 31 | 8.68 to 9.29 | 0.73 | 0.30 | 0.846 | O 66% |
| 32 | 8.97 to 9.63 | 0.33 | 0.25 | 0.835 | O 78% |
| 33 | 9.15 to 9.97 | 0.29 | 0.20 | 0.828 | O 79% |
| 34 | 9.30 to 10.10 | 0.30 | 0.19 | 0.819 | O 78% |
| 35 | 9.72 to 10.28 | 0.49 | 0.15 | 0.811 | O 81% |
| 36 | 9.88 to 10.40 | 0.51 | 0.25 | 0.807 | O 82% |
| 37 | 10.15 to 10.64 | 0.65 | 0.18 | 0.798 | O 80% |
| 38 | 10.26 to 10.91 | 0.60 | 0.16 | 0.792 | O 79% |
| 39 | 10.63 to 11.12 | 0.64 | 0.26 | 0.783 | O 79% |
| 40 | 10.83 to 11.38 | 0.69 | 0.27 | 0.772 | O 82% |
| 41 | 11.09 to 11.55 | 0.70 | 0.14 | 0.765 | O 81% |
| 42 | 11.52 to 12.05 | 0.75 | 0.12 | 0.753 | O 82% |
| 43 | 11.64 to 12.19 | 0.71 | 0.12 | 0.746 | O 84% |
| 44 | 11.76 to 12.31 | 0.61 | 0.13 | 0.740 | O 82% |
| 45 | 12.09 to 12.52 | 0.59 | 0.12 | 0.733 | O 84% |
| 46 | 12.27 to 12.75 | 0.58 | 0.15 | 0.723 | O 77% |
| 47 | 12.81 to 13.42 | 0.37 | 0.11 | 0.706 | O 76% |
| 48 | 13.04 to 14.02 | 0.48 | 0.15 | 0.693 | O 61% |
| 49 | 13.75 to 15.45 | 0.87 | 0.17 | 0.641 | Ti 51% |
| 50 | 16.51 to 17.00 | 0.84 | 0.03 | 0.572 | V 50% |
| 51 | 16.73 to 17.23 | 0.75 | 0.03 | 0.560 | V 50% |
| 52 | 18.32 to 18.78 | 1.40 | 0.04 | 0.504 | O 78% |
| 53 | 20.08 to 20.90 | 0.97 | 0.04 | 0.442 | O 71% |
| 54 | 20.40 to 21.57 | 0.73 | 0.02 | 0.420 | O 64% |
| 55 | 21.77 to 22.90 | 0.59 | 0.05 | 0.378 | O 62% |
| 56 | 22.05 to 22.99 | 0.63 | 0.07 | 0.373 | O 61% |
| 57 | 22.26 to 24.38 | 0.59 | 0.12 | 0.350 | O 63% |
| 58 | 22.53 to 24.90 | 0.43 | 0.04 | 0.319 | O 67% |
| 59 | 24.86 to 26.43 | 0.32 | 0.02 | 0.284 | O 78% |
| 60 | 26.01 to 27.46 | 0.29 | 0.03 | 0.255 | O 85% |
| 61 | 27.50 to 28.49 | 0.33 | 0.06 | 0.229 | O 94% |
| 62 | 28.02 to 29.11 | 0.30 | 0.06 | 0.219 | O 91% |
| 63 | 29.13 to 29.46 | 0.16 | 0.02 | 0.206 | O 80% |
| 64 | 29.39 to 29.84 | 0.20 | 0.04 | 0.201 | O 80% |
| 65 | 29.58 to 30.93 | 0.25 | 0.06 | 0.185 | O 79% |
| 66 | 30.64 to 31.87 | 0.39 | 0.05 | 0.173 | O 83% |

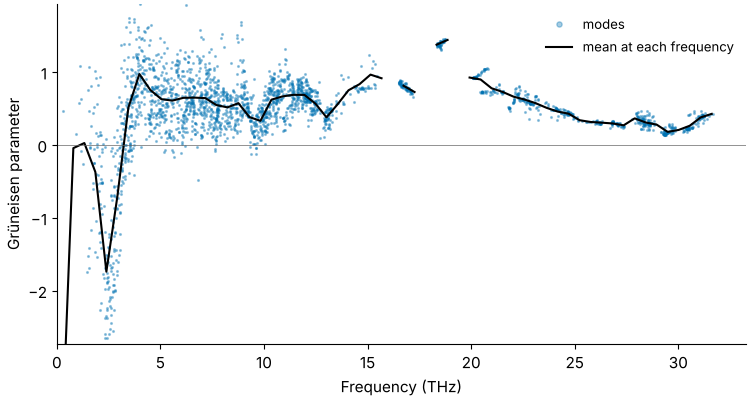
The volume Grüneisen parameters of 2,500 modes of S12 picked at random from the mesh, of which 24 lie outside the plot. A positive one softens as the crystal swells. Modes with a negative one hold 11.5% of the heat capacity at 300 K.

### Expansion to first order

Warming at a fixed cell builds up a thermal pressure, positive in compression, whose slope with temperature is Σ c·γᵢ/V over the modes, where c is a mode's heat capacity. Letting the cell yield turns that into α = S·Σ c·γ/V. At 300 K, Cv = 2.1961 k per atom and V = 14.278 Å³ per atom, so Cv/V = 2.1236 MPa/K.

| Direction | γ, weighted by heat capacity | Thermal pressure's slope (MPa/K) | α (10⁻⁶/K) |
| --- | --- | --- | --- |
| xx | 0.422 | 0.897 | 0.82 |
| yy | 0.285 | 0.604 | 1.19 |
| zz | 0.575 | 1.221 | 17.11 |
| yz | 0.000 | 0.000 | 0.00 |
| xz | −0.160 | −0.340 | −5.01 |
| xy | 0.000 | 0.000 | 0.00 |

The first three add up to a volume coefficient of 19.1×10⁻⁶/K, and the shears are engineering strains. The tensor's principal values are 0.4, 1.2, 17.5×10⁻⁶/K. Zero-point motion alone swells the static cell by 0.74% in volume. The heat capacity at constant pressure adds T·V·α·C·α, which is 0.0075 k per atom at 300 K.

| T (K) | γ = αBV/Cv | α along a (10⁻⁶/K) | along b | along c | α volume | Volume over the static one (%) | Cp (J/(K mol of atoms)) |
| --- | --- | --- | --- | --- | --- | --- | --- |
| 30 | −0.106 | −0.71 | −1.68 | 1.78 | −0.28 | 0.738 | 1.008 |
| 40 | 0.002 | −1.01 | −2.46 | 2.97 | 0.01 | 0.738 | 1.895 |
| 50 | 0.098 | −1.18 | −2.96 | 4.21 | 0.74 | 0.739 | 2.880 |
| 75 | 0.243 | −1.28 | −3.23 | 7.02 | 3.43 | 0.744 | 5.458 |
| 100 | 0.310 | −1.16 | −2.78 | 9.13 | 6.36 | 0.756 | 7.908 |
| 125 | 0.347 | −0.95 | −2.12 | 10.67 | 9.02 | 0.775 | 10.046 |
| 150 | 0.368 | −0.69 | −1.46 | 11.81 | 11.30 | 0.801 | 11.853 |
| 200 | 0.391 | −0.13 | −0.31 | 13.35 | 14.83 | 0.867 | 14.668 |
| 250 | 0.400 | 0.39 | 0.55 | 14.30 | 17.33 | 0.947 | 16.743 |
| 300 | 0.404 | 0.82 | 1.19 | 14.93 | 19.13 | 1.039 | 18.322 |
| 350 | 0.405 | 1.18 | 1.67 | 15.38 | 20.45 | 1.138 | 19.541 |
| 400 | 0.405 | 1.46 | 2.03 | 15.70 | 21.45 | 1.243 | 20.493 |
| 450 | 0.405 | 1.69 | 2.30 | 15.93 | 22.20 | 1.352 | 21.244 |
| 500 | 0.405 | 1.87 | 2.52 | 16.11 | 22.79 | 1.464 | 21.843 |
| 600 | 0.404 | 2.13 | 2.82 | 16.37 | 23.61 | 1.697 | 22.721 |
| 700 | 0.403 | 2.31 | 3.01 | 16.53 | 24.15 | 1.936 | 23.320 |
| 800 | 0.402 | 2.43 | 3.15 | 16.64 | 24.52 | 2.179 | 23.745 |
| 900 | 0.402 | 2.52 | 3.24 | 16.71 | 24.79 | 2.426 | 24.061 |
| 1000 | 0.401 | 2.58 | 3.31 | 16.77 | 24.98 | 2.675 | 24.303 |

Under 30 K the mesh is too coarse for the few modes that count.

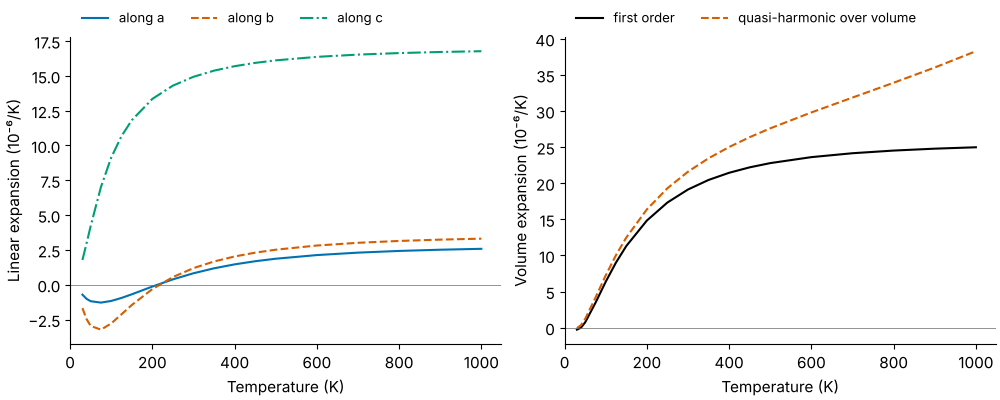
The coefficients of thermal expansion of S12, along the conventional cell's axes to first order (left) and of its volume (right). The quasi-harmonic curve ends where its least free energy leaves the volumes in the fit, or at 1,000 K.

### The quasi-harmonic approximation over volume

At each of these volumes the cell's shape and the atoms were relaxed in the static potential, and the phonons were calculated again. Energies are in meV per atom, the static one being measured from the static minimum.

| Change (%) | Volume (Å³/atom) | Static energy | Static pressure (GPa) | Lowest mode (THz) | Mean (THz) | Phonons' free energy at 0 K | 300 K | 600 K | 900 K | In the fit |
| --- | --- | --- | --- | --- | --- | --- | --- | --- | --- | --- |
| −3.5 | 13.778 | 2.61 | 1.721 | 0.09 | 12.115 | 75.16 | 47.88 | −35.54 | −154.82 | yes |
| −2.0 | 13.992 | 0.83 | 0.947 | 0.14i | 12.043 | 74.71 | 47.32 | −36.42 | −156.06 | yes |
| −1.0 | 14.135 | 0.20 | 0.462 | 0.21i | 11.995 | 74.41 | 46.94 | −37.03 | −156.92 | yes |
| 0.0 | 14.278 | 0.00 | 0.000 | 0.27i | 11.947 | 74.12 | 46.53 | −37.69 | −157.87 | yes |
| 1.0 | 14.421 | 0.20 | −0.436 | 0.27i | 11.900 | 73.82 | 46.11 | −38.37 | −158.85 | yes |
| 2.0 | 14.564 | 0.77 | −0.854 | 0.28i | 11.854 | 73.54 | 45.69 | −39.06 | −159.83 | yes |
| 3.5 | 14.778 | 2.32 | −1.449 | 0.35i | 11.784 | 73.10 | 45.04 | −40.15 | −161.40 | yes |
| 5.0 | 14.992 | 4.63 | −2.000 | 0.38i | 11.716 | 72.68 | 44.34 | −41.34 | −163.12 | yes |
| 7.0 | 15.277 | 8.79 | −2.656 | 0.40i | 11.629 | 72.14 | 43.35 | −43.07 | −165.63 | yes |
| 9.5 | 15.634 | 15.48 | −3.316 | 1.52i | 11.529 | 71.52 | 42.07 | −45.29 | −168.81 | no |

Modes that are imaginary or under 0.1 THz are left out of the sums, and take their entropy with them. So the fit uses the longest run of volumes round the static one in which a real lowest mode keeps a third of its frequency, the share that is left out changes by under 0.05%, the cell relaxed, and the results lie on smooth curves.

The static energy is fitted by a third-order Birch–Murnaghan curve, which gives the calculated pressures within 0.02 GPa, and the phonons' free energy by a parabola, which misses it at 300 K by at most 0.011 meV per atom. Their sum F is least at the equilibrium volume. There B = V·∂²F/∂V², α = (∂s/∂V)/B with s the entropy, and Cp = Cv + T·V·B·α².

| T (K) | Volume (Å³/atom) | B (GPa) | α volume (10⁻⁶/K) | The same to first order | Cp (J/(K mol of atoms)) |
| --- | --- | --- | --- | --- | --- |
| 0 | 14.3839 | 44.1 | 0.0 | 0.0 | 0.000 |
| 50 | 14.3839 | 44.0 | 1.2 | 0.7 | 2.890 |
| 75 | 14.3850 | 43.8 | 4.2 | 3.4 | 5.481 |
| 100 | 14.3869 | 43.6 | 7.2 | 6.4 | 7.936 |
| 125 | 14.3899 | 43.4 | 10.0 | 9.0 | 10.078 |
| 150 | 14.3940 | 43.1 | 12.5 | 11.3 | 11.885 |
| 200 | 14.4045 | 42.7 | 16.4 | 14.8 | 14.698 |
| 250 | 14.4176 | 42.1 | 19.3 | 17.3 | 16.772 |
| 300 | 14.4322 | 41.6 | 21.6 | 19.1 | 18.348 |
| 350 | 14.4487 | 41.1 | 23.5 | 20.5 | 19.566 |
| 400 | 14.4660 | 40.6 | 25.0 | 21.4 | 20.517 |
| 450 | 14.4847 | 40.0 | 26.4 | 22.2 | 21.269 |
| 500 | 14.5042 | 39.5 | 27.6 | 22.8 | 21.870 |
| 600 | 14.5458 | 38.3 | 29.8 | 23.6 | 22.757 |
| 700 | 14.5908 | 37.2 | 31.9 | 24.2 | 23.369 |
| 800 | 14.6391 | 36.0 | 33.9 | 24.5 | 23.817 |
| 900 | 14.6901 | 34.8 | 36.0 | 24.8 | 24.163 |
| 1000 | 14.7448 | 33.6 | 38.3 | 25.0 | 24.446 |

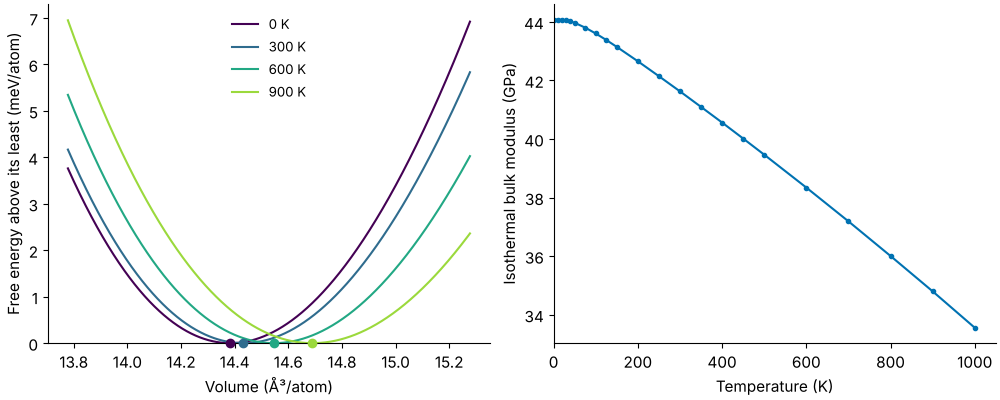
The fitted quasi-harmonic free energy of S12 against volume, each curve measured from its own lowest value, with a dot on each minimum that lies inside the range (left). The bulk modulus is the curvature at the minimum (right).

### Error bars

The first-order calculation was repeated with a supercell of 1188 atoms, a mesh of 8×6×6 and strains of ±1.0%. Its lowest mode is 0.62i THz. At 300 K the two runs give the following.

| Run | α along a (10⁻⁶/K) | along b | along c | α volume | γ = αBV/Cv | Static B (GPa) | Cp (J/(K mol of atoms)) | Entropy (J/(K mol of atoms)) |
| --- | --- | --- | --- | --- | --- | --- | --- | --- |
| Main | 0.82 | 1.19 | 14.93 | 19.13 | 0.40 | 44.84 | 18.32 | 19.35 |
| Repeated | 0.81 | 1.27 | 14.87 | 19.04 | 0.40 | 44.88 | 18.31 | 19.34 |

The fit over volume was repeated without an outer volume.

| Fit | B (GPa) | α volume (10⁻⁶/K) |
| --- | --- | --- |
| All volumes | 41.63 | 21.59 |
| Without the smallest | 41.58 | 21.48 |
| Without the largest | 41.80 | 21.34 |

The potential was tested against r²SCAN+rVV10 in a cell of 22 atoms of S12, at rest and with every atom moved at random by about 0.06 Å along each axis, one way and then the opposite way. The part of the forces that changes sign is harmonic, and the part that keeps its sign is anharmonic.

| Part | DFT's rms force (eV/Å) | The potential's over DFT's, by least squares | Rms miss |
| --- | --- | --- | --- |
| Harmonic | 1.9454 | 0.99 | 4% |
| Anharmonic | 0.5664 | 1.01 | 8% |

Scaling each set of constants to match DFT gives a further row. The expansion goes as the cubic constants over the square of the harmonic ones, γ as their plain ratio, B as the harmonic ones, and the entropy as −1.5R times their logarithm.

| Value | Source | Arithmetic | Change |
| --- | --- | --- | --- |
| Volume expansion, first order (10⁻⁶/K) | supercell, mesh and strain | 19.04 − 19.13 | −0.09 |
| Volume expansion, first order (10⁻⁶/K) | the two theories | 21.59 − 19.13 | 2.46 |
| Volume expansion, first order (10⁻⁶/K) | the potential against DFT | 19.13 × (0.99²/1.01 − 1) | −0.57 |
| Volume expansion, quasi-harmonic over volume (10⁻⁶/K) | the two theories | 19.13 − 21.59 | −2.46 |
| Volume expansion, quasi-harmonic over volume (10⁻⁶/K) | the fit's range | 21.34 − 21.59 | −0.25 |
| Volume expansion, quasi-harmonic over volume (10⁻⁶/K) | the potential against DFT | 21.59 × (0.99²/1.01 − 1) | −0.64 |
| Grüneisen parameter, αBV/Cv | supercell, mesh and strain | 0.40 − 0.40 | 0.00 |
| Grüneisen parameter, αBV/Cv | the two theories | 2.46 × 0.0211, which is BV/Cv in 10⁶ K | 0.05 |
| Grüneisen parameter, αBV/Cv | the potential against DFT | 0.40 × (0.99/1.01 − 1) | −0.01 |
| Cp (J/(K mol of atoms)) | supercell, mesh and strain | 18.31 − 18.32 | −0.01 |
| Cp (J/(K mol of atoms)) | the expansion's bar | 2 × 2.53/19.13 × 0.06, which is Cp − Cv | 0.02 |
| Vibrational entropy (J/(K mol of atoms)) | supercell, mesh and strain | 19.34 − 19.35 | −0.01 |
| Vibrational entropy (J/(K mol of atoms)) | the potential against DFT | 1.5R × ln 0.99 | −0.13 |
| Static bulk modulus (GPa) | supercell, mesh and strain | 44.88 − 44.84 | 0.04 |
| Static bulk modulus (GPa) | the potential against DFT | 44.84 × (1/0.99 − 1) | 0.45 |
| Bulk modulus, quasi-harmonic over volume (GPa) | the fit's range | 41.80 − 41.63 | 0.17 |
| Bulk modulus, quasi-harmonic over volume (GPa) | the potential against DFT | 41.63 × (1/0.99 − 1) | 0.42 |

A value's bar is the root of the sum of the squares of its changes, and at least one in the last place that is printed.

## The polymorph's values

| At 300 K | Value | Error bar | The bar covers |
| --- | --- | --- | --- |
| Volume expansion, first order (10⁻⁶/K) | 19.1 | ±2.5 | supercell, mesh and strain; the two theories; the potential against DFT |
| Volume expansion, quasi-harmonic over volume (10⁻⁶/K) | 21.6 | ±2.6 | the two theories; the fit's range; the potential against DFT |
| Grüneisen parameter, αBV/Cv | 0.40 | ±0.05 | supercell, mesh and strain; the two theories; the potential against DFT |
| Cp (J/(K mol of atoms)) | 18.32 | ±0.02 | supercell, mesh and strain; the expansion's bar |
| Vibrational entropy (J/(K mol of atoms)) | 19.35 | ±0.13 | supercell, mesh and strain; the potential against DFT |
| Static bulk modulus (GPa) | 44.8 | ±0.5 | supercell, mesh and strain; the potential against DFT |
| Bulk modulus, quasi-harmonic over volume (GPa) | 41.6 | ±0.5 | the fit's range; the potential against DFT |
| Cp (J/(g K)) | 0.695 | ±0.001 | supercell, mesh and strain; the expansion's bar |
| Debye temperature of the hot limit, from the mean square frequency (K) | 901 | not calculated | nothing |

The linear expansion of S12 at 300 K, to first order and in 10⁻⁶/K, is:

| Run | Along a | Along b | Along c | Least principal value | Middle | Greatest |
| --- | --- | --- | --- | --- | --- | --- |
| Main | 0.8 | 1.2 | 14.9 | 0.4 | 1.2 | 17.5 |
| Repeated with other settings | 0.8 | 1.3 | 14.9 | 0.4 | 1.3 | 17.4 |

As a test, six supercells were drawn from the harmonic phonons' own distribution of displacements, with zero-point motion. This is the rms force that the harmonic constants miss in them, as a share of the whole, at the first of 100, 300 and 600 K where it passes 40%. The test's supercell is smaller than the phonons', and has harmonic constants of its own. A large share need not shift an element's mean frequency much.

| T (K) | All atoms of S12 | O | Ca | Ti | V |
| --- | --- | --- | --- | --- | --- |
| 600 | 37% | 38% | 50% | 48% | 32% |

No bar covers anharmonicity beyond the quasi-harmonic level or the functional's error. The test against DFT enters only as overall ratios of the forces in a fixed cell, and strains nothing, so the potential's error can be far over these bars, most of all in the bulk modulus. With the force constants interpolated between the supercell's own wave vectors, S12 has imaginary modes down to 0.71i THz, which are left out of any sum that meets them. At q = (2/11, 0, 1/11) in the conventional cell's reciprocal axes, interpolation gives 0.71i THz, and a supercell that holds that wave vector gives 0.63 THz. So that mode is an artefact of the interpolation. False softness tends to overstate the atoms' thermal motion, and makes other values that hang on the lowest modes less sure. For Ca in S12 50% of the rms force isn't harmonic at 600 K, so that element's motion is rough from there. No separate long-range electric term is added to the phonons, so the splitting of longitudinal from transverse optical modes is missing at Γ and rough near it. Values above room temperature assume that the phase survives.
